# Vibrations at the zone centre, in DFT: BaSrHgPbO4, polymorph F1

The nominal charges in BaSrHgPbO4 are Ba +2, Sr +2, Hg +2, Pb +2 and O -2.

The state of this polymorph that was run is F1-1.

## The relaxed cell

Frequencies are curvatures of the energy at its minimum, and a low one moves a lot with a small error in the structure. So the cell and the atoms were relaxed again with the settings that give the forces: r²SCAN+rVV10 in our DFT code, with projector-augmented waves up to 500 eV and a mesh of 6×4×4 k-points through Γ. All the runs here are without spin polarisation or spin–orbit coupling. Our DFT code's steps follow, between which the energy can also shift slightly as the basis follows the cell. The aim was forces under 0.004 eV/Å and stresses under 0.01 GPa.

| Step | Energy above the lowest (meV/atom) | Largest force component (eV/Å) | Pressure (GPa) |
| --- | --- | --- | --- |
| 1 | 0.032 | 0.0441 | -0.164 |
| 2 | 0.025 | 0.0579 | 0.058 |
| 3 | 0.007 | 0.0142 | 0.003 |
| 4 | 0.000 | 0.0033 | -0.003 |

The volume went from 19.246 to 19.204 Å³ per atom. The total energy at rest is -4692.0615 eV per atom, which compares only with runs of the same build and settings. The space group is Cm and the point group m. The gap on this mesh is 2.64 eV. The primitive cell that it returned, averaged over that symmetry, has these vectors, as rows in Å. They fix the Cartesian axes x, y and z of every tensor below:

```
 0.0000   3.8064   0.0000
-2.2406   0.0000   5.8503
 6.8979  -1.9032   0.0032
```

The conventional cell, to whose axes a, b and c the modes' labels refer, is:

```
-13.7958    0.0000   -0.0065
  0.0000    3.8064    0.0000
  2.2406    0.0000   -5.8503
```

| Atom | Fractional coordinates in the primitive cell |
| --- | --- |
| O1 | 0.55172 0.37853 0.10344 |
| O2 | 0.70647 0.04976 0.41295 |
| O3 | 0.95514 0.92869 0.91027 |
| O4 | 0.28850 0.58474 0.57700 |
| Sr1 | 0.12673 0.22655 0.25346 |
| Ba1 | 0.36214 0.05134 0.72429 |
| Hg1 | 0.62667 0.71351 0.25333 |
| Pb1 | 0.88211 0.56689 0.76422 |

## Displaced cells and force constants

Each atom that symmetry doesn't relate to an earlier one was moved by 0.015 Å, in as many directions as its site's symmetry needs, and in both senses unless symmetry turns one into the other. That takes 32 cells, where there would be 48 without symmetry. Our DFT code returned these energies in eV (at zero smearing) and forces along x, y and z in eV/Å, with the shifts in Å:

```
at rest; energy -37536.491777
O1 0.00078 -0.00001 -0.00024
O2 0.00005 0.00001 -0.00118
O3 -0.00236 0.00000 -0.00001
O4 0.00239 0.00000 -0.00109
Sr1 0.00093 0.00000 -0.00248
Ba1 -0.00125 0.00000 0.00164
Hg1 -0.00330 0.00000 0.00325
Pb1 0.00277 0.00000 0.00011

O1 moved by 0.01446 -0.00399 0.00001; energy -37536.491295
O1 -0.06305 0.01603 -0.02961
O2 0.00415 0.00156 -0.00589
O3 -0.01186 -0.00034 -0.00375
O4 0.01867 -0.00158 0.00572
Sr1 0.02691 -0.00978 -0.01272
Ba1 0.00757 -0.00062 0.00553
Hg1 0.02105 -0.00552 0.03489
Pb1 -0.00344 0.00026 0.00582

O1 moved by -0.01446 0.00399 -0.00001; energy -37536.491272
O1 0.06496 -0.01513 0.03164
O2 -0.00407 -0.00158 0.00362
O3 0.00720 0.00035 0.00380
O4 -0.01400 0.00160 -0.00788
Sr1 -0.02431 0.00881 0.00701
Ba1 -0.01046 0.00058 -0.00285
Hg1 -0.02819 0.00566 -0.02964
Pb1 0.00888 -0.00029 -0.00570

O1 moved by -0.00536 0.00000 0.01401; energy -37536.489894
O1 -0.00723 -0.00001 -0.27344
O2 -0.00362 0.00001 0.01444
O3 -0.00027 0.00000 0.02122
O4 0.00055 0.00000 -0.00259
Sr1 -0.00713 0.00000 0.01050
Ba1 -0.00730 0.00000 0.00399
Hg1 0.02023 0.00000 0.23588
Pb1 0.00478 0.00000 -0.01000

O1 moved by 0.00536 0.00000 -0.01401; energy -37536.489972
O1 0.00449 0.00000 0.25783
O2 0.00406 0.00001 -0.01622
O3 -0.00453 0.00000 -0.02138
O4 0.00424 0.00000 0.00037
Sr1 0.01002 0.00000 -0.01593
Ba1 0.00453 0.00000 -0.00091
Hg1 -0.02353 0.00000 -0.21405
Pb1 0.00072 0.00000 0.01029

O2 moved by 0.01446 -0.00399 0.00001; energy -37536.491276
O1 0.00491 0.00157 -0.00265
O2 -0.06611 0.01225 -0.02876
O3 0.01916 -0.00139 0.00106
O4 -0.00203 -0.00029 -0.00813
Sr1 0.01306 -0.00373 -0.00634
Ba1 0.00044 -0.00184 0.00531
Hg1 0.02712 -0.00637 0.03999
Pb1 0.00344 -0.00021 -0.00048

O2 moved by -0.01446 0.00399 -0.00001; energy -37536.491280
O1 -0.00331 -0.00156 0.00212
O2 0.06512 -0.01229 0.02496
O3 -0.02376 0.00136 -0.00113
O4 0.00676 0.00027 0.00590
Sr1 -0.01173 0.00428 0.00189
Ba1 -0.00203 0.00148 -0.00199
Hg1 -0.03314 0.00626 -0.03251
Pb1 0.00209 0.00020 0.00076

O2 moved by -0.00536 0.00000 0.01401; energy -37536.490169
O1 -0.00553 -0.00001 0.01393
O2 0.00069 0.00000 -0.22623
O3 -0.00835 0.00000 0.00491
O4 -0.00100 0.00000 0.00979
Sr1 0.00232 0.00000 0.00306
Ba1 -0.00655 0.00000 0.00298
Hg1 0.01815 0.00000 0.19943
Pb1 0.00028 0.00000 -0.00788

O2 moved by 0.00536 0.00000 -0.01401; energy -37536.490148
O1 0.00674 -0.00001 -0.01497
O2 0.00395 0.00000 0.23728
O3 0.00352 0.00000 -0.00476
O4 0.00583 0.00000 -0.01186
Sr1 -0.00126 0.00000 -0.00746
Ba1 0.00428 0.00000 0.00038
Hg1 -0.02827 0.00000 -0.20649
Pb1 0.00520 0.00000 0.00789

O3 moved by 0.01446 -0.00399 0.00001; energy -37536.491122
O1 -0.00879 -0.00036 -0.00174
O2 0.02155 -0.00137 0.00096
O3 -0.08369 0.01621 -0.03093
O4 0.01000 -0.00227 0.02288
Sr1 0.01992 -0.00062 0.01166
Ba1 0.03296 -0.00855 -0.01303
Hg1 -0.00860 -0.00027 0.00456
Pb1 0.01666 -0.00278 0.00564

O3 moved by -0.01446 0.00399 -0.00001; energy -37536.491190
O1 0.01028 0.00034 0.00114
O2 -0.02137 0.00139 -0.00323
O3 0.07891 -0.01735 0.02800
O4 -0.00497 0.00239 -0.02515
Sr1 -0.01711 0.00072 -0.01534
Ba1 -0.03674 0.00955 0.01722
Hg1 0.00197 0.00029 0.00208
Pb1 -0.01096 0.00268 -0.00475

O3 moved by -0.00536 0.00000 0.01401; energy -37536.490488
O1 0.00069 -0.00001 0.02022
O2 -0.00692 0.00001 0.00325
O3 0.00030 0.00000 -0.18335
O4 0.02053 0.00000 -0.00461
Sr1 0.00146 0.00000 0.00117
Ba1 -0.01397 0.00000 0.01527
Hg1 -0.00314 0.00000 0.00393
Pb1 0.00105 0.00000 0.14411

O3 moved by 0.00536 0.00000 -0.01401; energy -37536.490420
O1 0.00094 -0.00001 -0.02065
O2 0.00689 0.00001 -0.00569
O3 -0.00304 0.00000 0.19332
O4 -0.01585 0.00000 0.00267
Sr1 0.00093 0.00000 -0.00574
Ba1 0.01053 0.00000 -0.01164
Hg1 -0.00340 0.00000 0.00250
Pb1 0.00302 0.00000 -0.15479

O4 moved by 0.01446 -0.00399 0.00001; energy -37536.491086
O1 0.01705 -0.00160 0.00402
O2 -0.00431 -0.00027 -0.00631
O3 0.00508 -0.00237 0.02160
O4 -0.09414 0.01525 -0.01632
Sr1 0.00370 -0.00065 0.00274
Ba1 0.00700 -0.00072 0.00806
Hg1 -0.01040 0.00047 0.00401
Pb1 0.07602 -0.01012 -0.01780

O4 moved by -0.01446 0.00399 -0.00001; energy -37536.491027
O1 -0.01563 0.00159 -0.00468
O2 0.00447 0.00029 0.00410
O3 -0.00989 0.00229 -0.02169
O4 0.09742 -0.01334 0.01520
Sr1 -0.00213 0.00059 -0.00840
Ba1 -0.00955 0.00074 -0.00472
Hg1 0.00374 -0.00049 0.00244
Pb1 -0.06843 0.00833 0.01776

O4 moved by -0.00536 0.00000 0.01401; energy -37536.491253
O1 0.00133 -0.00001 -0.00078
O2 -0.00517 0.00001 0.00896
O3 0.01821 0.00000 -0.00283
O4 0.02295 0.00000 -0.06433
Sr1 0.00481 0.00000 0.00823
Ba1 -0.00320 0.00000 0.00358
Hg1 0.00125 0.00000 0.00738
Pb1 -0.04016 0.00000 0.03980

O4 moved by 0.00536 0.00000 -0.01401; energy -37536.491317
O1 0.00027 -0.00001 0.00036
O2 0.00517 0.00001 -0.01135
O3 -0.02277 0.00000 0.00269
O4 -0.01762 0.00000 0.06065
Sr1 -0.00346 0.00000 -0.01382
Ba1 0.00043 0.00000 0.00120
Hg1 -0.00785 0.00000 -0.00073
Pb1 0.04584 0.00000 -0.03900

Sr1 moved by 0.01446 -0.00399 0.00001; energy -37536.490922
O1 0.02593 -0.00877 0.00108
O2 0.01278 -0.00430 0.00514
O3 0.01561 -0.00071 0.00667
O4 0.00552 -0.00061 0.00466
Sr1 -0.11432 0.01723 -0.01566
Ba1 0.04299 -0.00074 0.00662
Hg1 -0.00899 -0.00147 -0.02680
Pb1 0.02049 -0.00064 0.01829

Sr1 moved by -0.01446 0.00399 -0.00001; energy -37536.490889
O1 -0.02529 0.00982 -0.00084
O2 -0.01201 0.00371 -0.00804
O3 -0.02143 0.00063 -0.00809
O4 -0.00031 0.00064 -0.00612
Sr1 0.11725 -0.01773 0.01141
Ba1 -0.04562 0.00085 -0.00362
Hg1 0.00239 0.00149 0.03327
Pb1 -0.01497 0.00058 -0.01796

Sr1 moved by -0.00536 0.00000 0.01401; energy -37536.491021
O1 -0.01874 -0.00001 0.00918
O2 -0.00819 0.00001 -0.00014
O3 0.00362 0.00000 0.00556
O4 0.00696 0.00000 0.01030
Sr1 0.03082 0.00000 -0.09343
Ba1 -0.01452 0.00000 -0.00298
Hg1 -0.01054 0.00000 0.05729
Pb1 0.01060 0.00000 0.01421

Sr1 moved by 0.00536 0.00000 -0.01401; energy -37536.491102
O1 0.01938 -0.00001 -0.00921
O2 0.00898 0.00001 -0.00271
O3 -0.00878 0.00000 -0.00589
O4 -0.00167 0.00000 -0.01188
Sr1 -0.02897 0.00000 0.08809
Ba1 0.01232 0.00000 0.00640
Hg1 0.00389 0.00000 -0.05073
Pb1 -0.00515 0.00000 -0.01407

Ba1 moved by 0.01446 -0.00399 0.00001; energy -37536.490936
O1 0.01013 -0.00058 -0.00248
O2 0.00082 -0.00148 -0.00628
O3 0.03326 -0.00959 0.00029
O4 0.01061 -0.00071 0.00011
Sr1 0.04528 -0.00085 0.00080
Ba1 -0.11040 0.01796 0.01304
Hg1 0.01146 -0.00089 0.03136
Pb1 -0.00116 -0.00386 -0.03685

Ba1 moved by -0.01446 0.00399 -0.00001; energy -37536.490978
O1 -0.00791 0.00062 0.00281
O2 -0.00165 0.00185 0.00397
O3 -0.03644 0.00851 -0.00112
O4 -0.00594 0.00075 -0.00248
Sr1 -0.04333 0.00074 -0.00542
Ba1 0.10679 -0.01726 -0.00955
Hg1 -0.01810 0.00096 -0.02513
Pb1 0.00659 0.00383 0.03693

Ba1 moved by -0.00536 0.00000 0.01401; energy -37536.491085
O1 0.00158 -0.00001 0.00490
O2 0.00309 0.00001 0.00345
O3 -0.02948 0.00000 0.00745
O4 0.00560 0.00000 0.00111
Sr1 -0.01067 0.00000 -0.00654
Ba1 0.04937 0.00000 -0.08183
Hg1 0.00231 0.00000 0.00610
Pb1 -0.02179 0.00000 0.06535

Ba1 moved by 0.00536 0.00000 -0.01401; energy -37536.491017
O1 0.00017 -0.00001 -0.00508
O2 -0.00307 0.00001 -0.00567
O3 0.02569 0.00000 -0.00771
O4 -0.00064 0.00000 -0.00505
Sr1 0.01229 0.00000 0.00134
Ba1 -0.05318 0.00000 0.08637
Hg1 -0.00883 0.00000 0.00065
Pb1 0.02758 0.00000 -0.06487

Hg1 moved by 0.01446 -0.00399 0.00001; energy -37536.491206
O1 0.02568 -0.00568 0.03191
O2 0.02994 -0.00623 0.03441
O3 -0.00766 -0.00028 -0.00191
O4 -0.00464 0.00048 0.00092
Sr1 -0.00477 -0.00148 -0.01208
Ba1 0.01357 -0.00096 0.01316
Hg1 -0.07162 0.01481 -0.07049
Pb1 0.01951 -0.00066 0.00407

Hg1 moved by -0.01446 0.00399 -0.00001; energy -37536.491302
O1 -0.02354 0.00549 -0.03221
O2 -0.03031 0.00640 -0.03665
O3 0.00291 0.00028 0.00186
O4 0.00950 -0.00047 -0.00305
Sr1 0.00662 0.00148 0.00713
Ba1 -0.01599 0.00089 -0.00967
Hg1 0.06482 -0.01477 0.07660
Pb1 -0.01399 0.00069 -0.00400

Hg1 moved by -0.00536 0.00000 0.01401; energy -37536.488599
O1 0.02097 -0.00001 0.21691
O2 0.02590 0.00001 0.20899
O3 0.00081 0.00000 0.00194
O4 0.00582 0.00000 0.00247
Sr1 -0.02607 0.00000 0.04393
Ba1 0.02063 0.00000 0.01058
Hg1 -0.04931 0.00000 -0.47694
Pb1 0.00125 0.00000 -0.00788

Hg1 moved by 0.00536 0.00000 -0.01401; energy -37536.488462
O1 -0.02320 -0.00001 -0.23316
O2 -0.02191 0.00001 -0.19745
O3 -0.00551 0.00000 -0.00181
O4 -0.00094 0.00000 -0.00474
Sr1 0.02796 0.00000 -0.04894
Ba1 -0.02313 0.00000 -0.00736
Hg1 0.04235 0.00000 0.48545
Pb1 0.00438 0.00000 0.00801

Pb1 moved by 0.01446 -0.00399 0.00001; energy -37536.490985
O1 -0.00539 0.00026 -0.00053
O2 0.00070 -0.00020 -0.00354
O3 0.01146 -0.00270 0.00394
O4 0.07363 -0.00828 -0.01761
Sr1 0.01867 -0.00058 0.01236
Ba1 -0.00505 -0.00383 -0.02537
Hg1 0.01354 -0.00070 0.00818
Pb1 -0.10755 0.01602 0.02257

Pb1 moved by -0.01446 0.00399 -0.00001; energy -37536.490894
O1 0.00693 -0.00029 -0.00001
O2 -0.00065 0.00021 0.00103
O3 -0.01616 0.00276 -0.00468
O4 -0.07082 0.01018 0.01582
Sr1 -0.01680 0.00064 -0.01750
Ba1 0.00271 0.00386 0.02851
Hg1 -0.01996 0.00066 -0.00141
Pb1 0.11476 -0.01802 -0.02176

Pb1 moved by -0.00536 0.00000 0.01401; energy -37536.489875
O1 0.00855 -0.00001 -0.00824
O2 -0.00072 0.00001 -0.00835
O3 -0.00177 0.00000 0.15554
O4 -0.04170 0.00000 0.03781
Sr1 0.01202 0.00000 0.01299
Ba1 -0.03562 0.00000 0.06299
Hg1 -0.00562 0.00000 -0.00504
Pb1 0.06488 0.00000 -0.24771

Pb1 moved by 0.00536 0.00000 -0.01401; energy -37536.489952
O1 -0.00719 -0.00001 0.00759
O2 0.00097 0.00001 0.00618
O3 -0.00152 0.00000 -0.14401
O4 0.04636 0.00000 -0.04020
Sr1 -0.00994 0.00000 -0.01767
Ba1 0.03303 0.00000 -0.05984
Hg1 -0.00101 0.00000 0.01141
Pb1 -0.06070 0.00000 0.23653
```

The force constants are Φ(iα, jβ) = −ΔF(jβ)/Δu(iα), with the forces at rest taken off. In the first cell the force on O1 changes by -0.06581 eV/Å along its shift, so its spring that way is 0.06581/0.015 = 4.388 eV/Å² from this one sense. The two senses are averaged, and symmetry supplies the other atoms.

An exact Φ is symmetric, and each row sums to zero over the atoms, since moving the whole crystal costs nothing. The raw one is asymmetric by 0.00086 eV/Å² in root mean square and 0.0083 at most, and its sums miss zero by up to 0.00082. Both faults were taken out. That repair, weighted by the masses and applied to a mode's eigenvector, measures the mode's noise, which is taken as no less than the root-mean-square asymmetry divided by the mode's mean mass, weighted by the squared displacements. For the lowest mode its size is 1.63e-05 eV/Å²/amu, which is worth 521.47 × √1.63e-05 = 2.1 cm⁻¹. A mode whose frequency is under its own noise can't be told from zero.

Each site's own block of Φ gives the springs that hold it when all other atoms stand still, and the frequencies at which it would rattle alone:

| Site | Atoms | Principal springs (eV/Å²) | Lone frequencies (cm⁻¹) |
| --- | --- | --- | --- |
| O1 | 1 | 3.90 4.14 20.06 | 258 265 584 |
| O2 | 1 | 3.08 4.27 17.52 | 229 269 546 |
| O3 | 1 | 4.21 5.17 14.68 | 267 296 500 |
| O4 | 1 | 3.58 4.36 7.15 | 247 272 348 |
| Sr1 | 1 | 4.38 6.32 8.52 | 117 140 163 |
| Ba1 | 1 | 4.41 5.41 7.80 | 93 104 124 |
| Hg1 | 1 | 3.71 3.92 37.09 | 71 73 224 |
| Pb1 | 1 | 4.27 7.43 16.95 | 75 99 149 |

## The modes

Dividing Φ by the square roots of the two masses gives the dynamical matrix, whose eigenvalues are the squared frequencies. Three are the crystal's rigid translations, which leaves 21 optical modes. The matrix was first split by the point group's representations, so that each mode has a label however close two frequencies lie. By symmetry the optical modes are 14A′ + 7A″, allowed in both Raman and infrared spectra.

For the highest mode the eigenvalue is 1.3536 eV/Å²/amu, and 521.47 × √1.3536 = 606.7 cm⁻¹. These are transverse frequencies, without the field of a long polar wave. The number of atoms that take part is the inverse of the sum of the squares of their shares of the kinetic energy.

| Mode | cm⁻¹ | THz | Symmetry | Allowed in | Atoms taking part | Kinetic energy and motion |
| --- | --- | --- | --- | --- | --- | --- |
| 1 | 44.3 | 1.33 | A′ | Raman and infrared | 3.4 | Hg 42%, Pb 28%, Ba 16% |
| 2 | 53.4 | 1.60 | A″ | Raman and infrared | 2.7 | Hg 45%, Pb 39% |
| 3 | 65.6 | 1.97 | A′ | Raman and infrared | 2.8 | Pb 53%, Ba 21%, Hg 19% |
| 4 | 87.1 | 2.61 | A″ | Raman and infrared | 2.0 | Ba 66%, Pb 27% |
| 5 | 87.6 | 2.63 | A′ | Raman and infrared | 3.3 | Hg 43%, Ba 27%, Sr 21% |
| 6 | 99.3 | 2.98 | A″ | Raman and infrared | 1.8 | Sr 73%, Hg 18% |
| 7 | 123.0 | 3.69 | A′ | Raman and infrared | 2.8 | Ba 52%, Pb 26% |
| 8 | 152.8 | 4.58 | A′ | Raman and infrared | 2.4 | Sr 60%, Hg 20% |
| 9 | 174.1 | 5.22 | A′ | Raman and infrared | 2.4 | Sr 56%, Ba 29% |
| 10 | 222.4 | 6.67 | A″ | Raman and infrared | 1.5 | O 98% |
| 11 | 233.8 | 7.01 | A′ | Raman and infrared | 4.1 | O 90% |
| 12 | 237.4 | 7.12 | A″ | Raman and infrared | 2.1 | O 92% |
| 13 | 259.4 | 7.78 | A′ | Raman and infrared | 3.2 | O 89% |
| 14 | 265.7 | 7.96 | A′ | Raman and infrared | 3.0 | O 94% |
| 15 | 279.0 | 8.36 | A″ | Raman and infrared | 2.2 | O 92% |
| 16 | 282.9 | 8.48 | A″ | Raman and infrared | 2.0 | O 97% |
| 17 | 332.3 | 9.96 | A′ | Raman and infrared | 2.5 | O 94% |
| 18 | 371.3 | 11.13 | A′ | Raman and infrared | 2.8 | O 97% |
| 19 | 513.3 | 15.39 | A′ | Raman and infrared | 1.3 | O 95% |
| 20 | 564.9 | 16.94 | A′ | Raman and infrared | 1.2 | O 95%; stretches Hg–O |
| 21 | 606.7 | 18.19 | A′ | Raman and infrared | 1.3 | O 93%; stretches Hg–O |

The eigenvectors of the lowest and highest modes follow, weighted by mass and of unit length, with one partner of any degenerate set:

| Atom | 44 cm⁻¹ (A′) | 53 cm⁻¹ (A″) | 66 cm⁻¹ (A′) | 565 cm⁻¹ (A′) | 607 cm⁻¹ (A′) |
| --- | --- | --- | --- | --- | --- |
| O1 | -0.099 0.000 0.090 | 0.000 0.109 0.000 | -0.020 0.000 -0.099 | -0.004 0.000 -0.193 | 0.123 0.000 0.926 |
| O2 | -0.044 0.000 0.081 | 0.000 0.097 0.000 | -0.078 0.000 -0.113 | 0.137 0.000 0.944 | 0.034 0.000 0.110 |
| O3 | 0.099 0.000 -0.042 | 0.000 -0.074 0.000 | -0.111 0.000 0.112 | -0.036 0.000 -0.059 | -0.018 0.000 -0.196 |
| O4 | 0.114 0.000 -0.038 | 0.000 -0.122 0.000 | 0.118 0.000 -0.061 | 0.044 0.000 -0.024 | -0.004 0.000 -0.004 |
| Sr1 | -0.063 0.000 0.280 | 0.000 0.235 0.000 | -0.033 0.000 -0.044 | -0.015 0.000 0.004 | -0.009 0.000 -0.005 |
| Ba1 | 0.104 0.000 -0.384 | 0.000 -0.234 0.000 | -0.455 0.000 0.028 | 0.010 0.000 -0.002 | 0.006 0.000 -0.003 |
| Hg1 | -0.534 0.000 0.373 | 0.000 0.674 0.000 | -0.158 0.000 -0.404 | -0.038 0.000 -0.208 | -0.040 0.000 -0.267 |
| Pb1 | 0.462 0.000 -0.262 | 0.000 -0.628 0.000 | 0.573 0.000 0.448 | 0.000 0.000 0.019 | 0.003 0.000 0.036 |

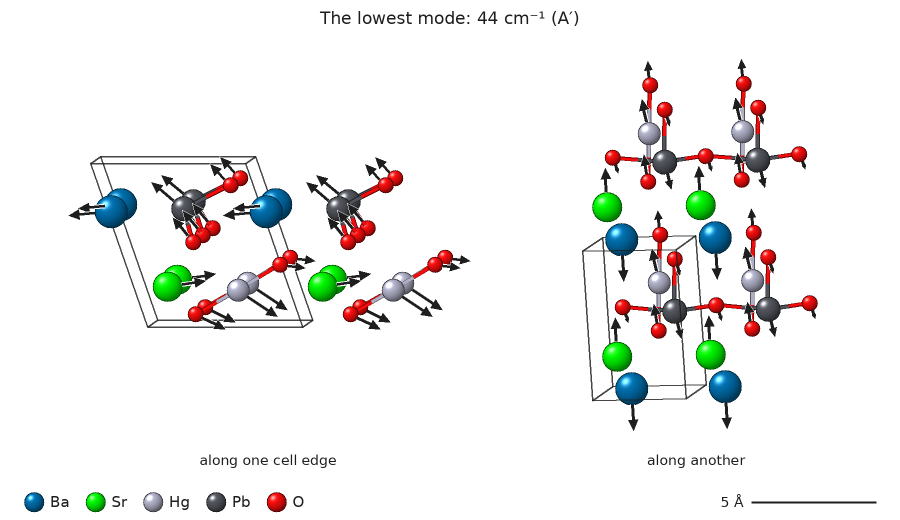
The lowest mode of polymorph F1 of BaSrHgPbO4, at 44 cm⁻¹ (A′). Its kinetic energy and motion: Hg 42%, Pb 28%, Ba 16%. The arrows give the atoms' displacements, much enlarged and seen along two edges of the cell. Those under 15% of the largest are left out.

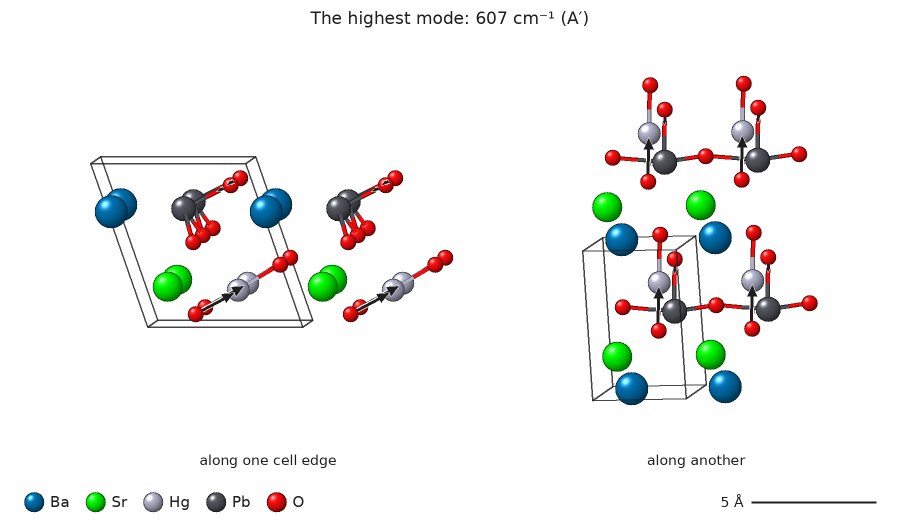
The highest mode of polymorph F1 of BaSrHgPbO4, at 607 cm⁻¹ (A′). Its kinetic energy and motion: O 93%; stretches Hg–O. The arrows give the atoms' displacements, much enlarged and seen along two edges of the cell. Those under 15% of the largest are left out.

## Convergence and error bars

To test the settings, a mode was frozen in, by 0.03 Å for the atom that moves most, in both senses. The table has its normal coordinate Q in Å √amu, and the returned forces projected on it, in eV/(Å √amu). The frequency is 521.47 times the root of (F₋ − F₊)/2Q.

| Mode | k-mesh | Cutoff (eV) | Q | F₊ | F₋ | cm⁻¹ |
| --- | --- | --- | --- | --- | --- | --- |
| 237 cm⁻¹ (A″) | 6×4×4 | 500 | 0.14742 | -0.030616 | 0.030615 | 237.64 |
| 237 cm⁻¹ (A″) | 9×6×6 | 500 | 0.14742 | -0.030616 | 0.030615 | 237.64 |
| 237 cm⁻¹ (A″) | 6×4×4 | 650 | 0.14742 | -0.030638 | 0.030639 | 237.73 |
| 607 cm⁻¹ (A′) | 6×4×4 | 500 | 0.12841 | -0.186456 | 0.162174 | 607.58 |
| 607 cm⁻¹ (A′) | 9×6×6 | 500 | 0.12841 | -0.186449 | 0.162183 | 607.59 |
| 607 cm⁻¹ (A′) | 6×4×4 | 650 | 0.12841 | -0.186159 | 0.162070 | 607.23 |

So the mode at 237 cm⁻¹ (A″) moves by 0.00 for the finer mesh, 0.09 for the higher cutoff, 0.22 for freezing the mode in place of single atoms and 0.03 for the noise in the force constants, which add in quadrature to ±0.3 cm⁻¹.

So the mode at 607 cm⁻¹ (A′) moves by 0.00 for the finer mesh, 0.35 for the higher cutoff, 0.89 for freezing the mode in place of single atoms and 0.03 for the noise in the force constants, which add in quadrature to ±1.0 cm⁻¹.

The error bars are numerical, and rounded up. They leave out the functional's own error, which is usually the larger, and all effects of temperature.

## Against the learned potential

The search for structures calculated the same modes in its learned interatomic potential, which is neither PET-MAD nor PET-OMat, and returned the frequencies in the last column.

| Place | DFT (cm⁻¹) | Potential (cm⁻¹) |
| --- | --- | --- |
| 1 | 44 | 45 |
| 2 | 53 | 54 |
| 3 | 66 | 67 |
| 4 | 87 | 88 |
| 5 | 88 | 89 |
| 6 | 99 | 101 |
| 7 | 123 | 121 |
| 8 | 153 | 158 |
| 9 | 174 | 176 |
| 10 | 222 | 223 |
| 11 | 234 | 236 |
| 12 | 237 | 239 |
| 13 | 259 | 265 |
| 14 | 266 | 272 |
| 15 | 279 | 285 |
| 16 | 283 | 290 |
| 17 | 332 | 338 |
| 18 | 371 | 377 |
| 19 | 513 | 530 |
| 20 | 565 | 575 |
| 21 | 607 | 622 |

Paired in order of frequency, the learned potential's 21 optical modes differ from DFT's by 7 cm⁻¹ in root mean square, and by 17 at most. Above 100 cm⁻¹ the potential is 1.8% higher at the median. Its lowest is 45 cm⁻¹ and its highest 622. Each method is on its own relaxed cell.

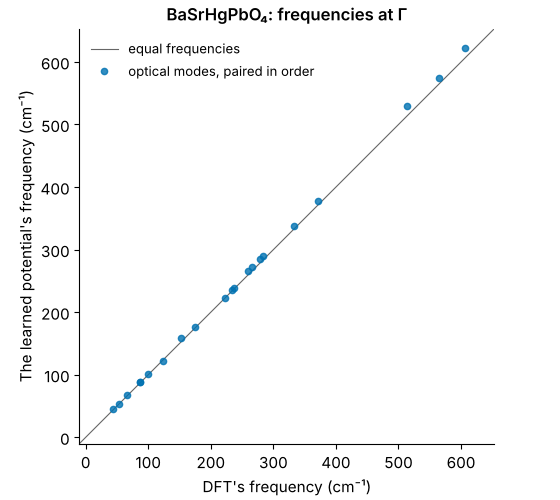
The optical frequencies at Γ of polymorph F1 of BaSrHgPbO4, in the learned potential against DFT, paired in order of frequency and not by symmetry. An imaginary frequency is drawn as negative.

```
Our DFT code, r²SCAN+rVV10, a relaxation of the cell and the atoms: 8 atoms (Cm at rest), 6×4×4 k-points, 500 eV, 41 s on 16 CPU threads (Intel(R) Xeon(R) Processor @ 2.50GHz)
Our DFT code, r²SCAN+rVV10, the forces and stress at rest: 8 atoms (Cm at rest), 6×4×4 k-points, 500 eV, 9 s on 16 CPU threads (Intel(R) Xeon(R) Processor @ 2.30GHz)
Our DFT code, r²SCAN+rVV10, the forces of a displaced cell: 8 atoms (Cm at rest), 6×4×4 k-points, 500 eV, 9 s (median of 26 runs) on 16 CPU threads (Intel(R) Xeon(R) Processor @ 2.30GHz)
Our DFT code, r²SCAN+rVV10, the forces of a displaced cell: 8 atoms (Cm at rest), 6×4×4 k-points, 500 eV, 40 s (median of 3 runs) on 16 CPU threads (Intel(R) Xeon(R) Processor @ 2.50GHz)
Our DFT code, r²SCAN+rVV10, the forces of a displaced cell: 8 atoms (Cm at rest), 6×4×4 k-points, 500 eV, 15 s (median of 3 runs) on 16 CPU threads (Intel(R) Xeon(R) Processor @ 2.60GHz)
Our DFT code, r²SCAN+rVV10, the forces of a frozen mode: 8 atoms (Cm at rest), 6×4×4 k-points, 500 eV, 11 s (median of 4 runs) on 16 CPU threads (Intel(R) Xeon(R) Processor @ 2.30GHz)
Our DFT code, r²SCAN+rVV10, the forces of a frozen mode: 8 atoms (Cm at rest), 9×6×6 k-points, 500 eV, 21 s (median of 4 runs) on 16 CPU threads (Intel(R) Xeon(R) Processor @ 2.30GHz)
Our DFT code, r²SCAN+rVV10, the forces of a frozen mode: 8 atoms (Cm at rest), 6×4×4 k-points, 650 eV, 15 s (median of 4 runs) on 16 CPU threads (Intel(R) Xeon(R) Processor @ 2.30GHz)
```

## Limits

Only Γ was calculated, so these modes say nothing of distortions that enlarge the cell. They are harmonic, at 0 K.
